# Local structure and the atoms' vibrations: MgCu2Se3O8, polymorph S817

The nominal charges in MgCu2Se3O8 are Mg +2, Cu +1, Se +4 and O -2.

The phonons here are calculated in the learned interatomic potential that was used for the structure search.

Total scattering and X-ray absorption fine structure see distances between atoms, blurred by vibration. Neighbours tend to move together, so the blur is less than their separate motions would give. For two atoms joined by the unit vector d, the mean square relative displacement is σ² = d·U₁·d + d·U₂·d − 2⟨(d·u₁)(d·u₂)⟩, where U is an atom's own mean square displacement and the last term is summed over all the phonons with their phases.

## Polymorph S817

The phonons are the learned potential's, from a supercell of 2688 atoms and a mesh of 12×10×10 wave vectors. Distances are those of its static structure, with no thermal expansion.

### Near contacts

Each row is a set of contacts that symmetry makes equal, in the first shell of its two elements. Two elements are listed if their shortest distance is within 1.25 times the larger of their nearest-neighbour distances. A shell ends at the widest gap in their distances that begins within 1.35 times the shortest. σ² is in Å². The last column is the share of the two atoms' separate motion at 300 K that their moving together removes.

| Pair | Length (Å) | In the primitive cell | σ² at 20 K | σ² at 100 K | σ² at 200 K | σ² at 300 K | σ² at 450 K | σ² at 600 K | Correlation |
| --- | --- | --- | --- | --- | --- | --- | --- | --- | --- |
| Mg–O | 1.979 | 1 | 0.0035 | 0.0036 | 0.0040 | 0.0048 | 0.0063 | 0.0079 | 79% |
| Mg–O | 2.041 | 1 | 0.0041 | 0.0044 | 0.0055 | 0.0069 | 0.0094 | 0.0121 | 73% |
| Mg–O | 2.073 | 1 | 0.0041 | 0.0043 | 0.0051 | 0.0063 | 0.0085 | 0.0108 | 72% |
| Mg–O | 2.099 | 1 | 0.0044 | 0.0047 | 0.0058 | 0.0074 | 0.0100 | 0.0128 | 67% |
| Mg–O | 2.109 | 1 | 0.0045 | 0.0049 | 0.0062 | 0.0079 | 0.0109 | 0.0140 | 68% |
| Mg–O | 2.114 | 1 | 0.0047 | 0.0050 | 0.0061 | 0.0077 | 0.0104 | 0.0134 | 65% |
| Cu–O | 1.888 | 1 | 0.0024 | 0.0024 | 0.0027 | 0.0032 | 0.0040 | 0.0050 | 84% |
| Cu–O | 1.929 | 1 | 0.0027 | 0.0028 | 0.0031 | 0.0036 | 0.0047 | 0.0059 | 81% |
| Cu–O | 1.931 | 1 | 0.0028 | 0.0028 | 0.0032 | 0.0038 | 0.0049 | 0.0061 | 80% |
| Cu–O | 1.944 | 1 | 0.0028 | 0.0030 | 0.0034 | 0.0041 | 0.0054 | 0.0069 | 81% |
| Cu–O | 1.944 | 1 | 0.0029 | 0.0030 | 0.0034 | 0.0040 | 0.0053 | 0.0067 | 80% |
| Cu–O | 1.945 | 1 | 0.0028 | 0.0029 | 0.0034 | 0.0041 | 0.0054 | 0.0068 | 79% |
| Cu–O | 2.018 | 1 | 0.0035 | 0.0037 | 0.0044 | 0.0055 | 0.0075 | 0.0096 | 80% |
| Se–O | 1.641 | 1 | 0.0014 | 0.0014 | 0.0014 | 0.0015 | 0.0016 | 0.0019 | 94% |
| Se–O | 1.662 | 1 | 0.0015 | 0.0015 | 0.0015 | 0.0016 | 0.0018 | 0.0021 | 93% |
| Se–O | 1.694 | 1 | 0.0017 | 0.0017 | 0.0017 | 0.0018 | 0.0021 | 0.0024 | 95% |
| Se–O | 1.707 | 1 | 0.0017 | 0.0017 | 0.0018 | 0.0019 | 0.0021 | 0.0025 | 92% |
| Se–O | 1.708 | 1 | 0.0016 | 0.0017 | 0.0017 | 0.0018 | 0.0021 | 0.0024 | 89% |
| Se–O | 1.720 | 1 | 0.0017 | 0.0017 | 0.0017 | 0.0018 | 0.0021 | 0.0025 | 90% |
| Se–O | 1.738 | 1 | 0.0018 | 0.0018 | 0.0019 | 0.0020 | 0.0023 | 0.0027 | 92% |
| Se–O | 1.774 | 1 | 0.0020 | 0.0020 | 0.0021 | 0.0023 | 0.0027 | 0.0032 | 91% |

Where a shell is narrow, a measurement sees its thermal σ² and the static variance of its lengths added together. By kind, and split at any gap of over 0.2 Å, these are:

| Pair | Contacts in the primitive cell | Mean length (Å) | Static variance (Å²) | Thermal σ² at 20 K (Å²) | At 300 K | Range of lengths (Å) | Range of σ² at 300 K |
| --- | --- | --- | --- | --- | --- | --- | --- |
| Mg–O | 6 | 2.069 | 0.0022 | 0.0042 | 0.0068 | 1.979 to 2.114 | 0.0048 to 0.0079 |
| Cu–O | 7 | 1.943 | 0.0013 | 0.0028 | 0.0041 | 1.888 to 2.018 | 0.0032 to 0.0055 |
| Se–O | 8 | 1.705 | 0.0015 | 0.0017 | 0.0018 | 1.641 to 1.774 | 0.0015 to 0.0023 |

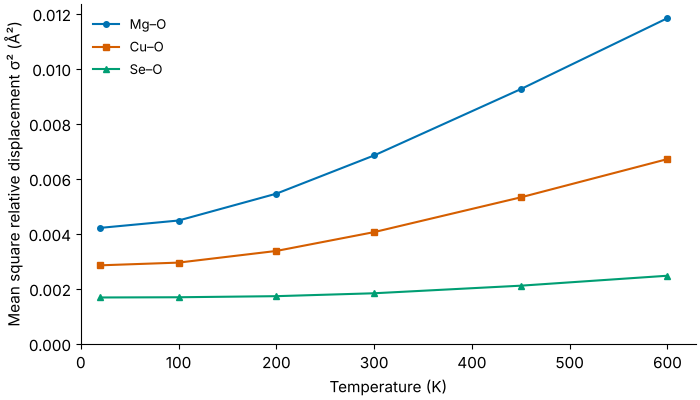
The mean σ² of each kind of near contact in S817. A stiff bond has a small value that rises slowly.

### Pair distribution

Every pair within 13.5 Å adds a Gaussian of variance σ² at its distance. With ρᵢⱼ(r) the pairs of two elements per Å and per atom, each counted from both of its atoms, ρ the atoms per Å³ and w an element's weight, G(r) = Σ wᵢ·wⱼ·ρᵢⱼ(r)/(⟨w⟩²·r) − 4πr·ρ. Here ρ = 1/15.336. For X-rays w is taken as the atomic number, and for neutrons it is the natural element's scattering length in pymatgen's table. At 300 K, in 1/Å²:

| r (Å) | X-rays | neutrons |
| --- | --- | --- |
| 1.20 | −0.98 | −0.98 |
| 1.30 | −1.07 | −1.07 |
| 1.40 | −1.15 | −1.15 |
| 1.50 | −1.23 | −1.23 |
| 1.60 | −0.40 | −0.27 |
| 1.70 | 2.98 | 3.60 |
| 1.80 | −0.04 | 0.21 |
| 1.90 | 0.74 | 1.53 |
| 2.00 | 0.34 | 1.33 |
| 2.10 | −0.94 | −0.24 |
| 2.20 | −1.51 | −1.25 |
| 2.30 | −1.31 | −1.52 |
| 2.40 | −0.60 | −1.09 |
| 2.50 | −1.37 | −1.08 |
| 2.60 | −1.45 | −0.17 |
| 2.70 | −0.47 | 0.66 |
| 2.80 | −0.41 | 0.09 |
| 2.90 | −0.89 | −0.56 |
| 3.00 | −0.52 | −0.46 |
| 3.10 | 0.23 | −0.06 |
| 3.20 | 1.54 | 0.37 |
| 3.30 | 1.63 | 0.24 |
| 3.40 | 0.13 | −0.55 |
| 3.50 | −1.08 | −1.18 |
| 3.60 | −1.06 | −1.01 |
| 3.70 | −0.60 | −0.50 |
| 3.80 | −0.18 | −0.03 |
| 3.90 | 0.09 | −0.01 |
| 4.00 | 0.48 | 0.20 |
| 4.10 | 1.20 | 0.80 |
| 4.20 | 2.05 | 1.51 |
| 4.30 | 2.12 | 1.79 |
| 4.40 | 1.00 | 1.11 |
| 4.50 | −0.10 | 0.25 |
| 4.60 | −0.26 | −0.03 |
| 4.70 | −0.55 | −0.23 |
| 4.80 | −1.09 | −0.57 |
| 4.90 | −1.19 | −0.79 |
| 5.00 | −1.07 | −0.83 |
| 5.10 | −0.58 | −0.46 |
| 5.20 | 0.30 | 0.13 |
| 5.30 | 0.97 | 0.46 |
| 5.40 | 0.62 | 0.07 |
| 5.50 | −0.05 | −0.50 |
| 5.60 | 0.11 | −0.47 |
| 5.70 | 0.24 | −0.24 |
| 5.80 | −0.20 | −0.17 |
| 5.90 | −0.25 | −0.08 |
| 6.00 | −0.07 | −0.09 |
| 6.10 | −0.28 | −0.25 |
| 6.20 | −0.60 | −0.24 |
| 6.30 | −0.45 | 0.14 |
| 6.40 | −0.19 | 0.47 |
| 6.50 | −0.22 | 0.36 |
| 6.60 | −0.24 | 0.13 |
| 6.70 | −0.14 | 0.01 |
| 6.80 | −0.11 | −0.12 |
| 6.90 | −0.32 | −0.35 |
| 7.00 | −0.46 | −0.41 |
| 7.10 | −0.22 | −0.14 |
| 7.20 | 0.15 | 0.19 |
| 7.30 | 0.38 | 0.34 |
| 7.40 | 0.48 | 0.39 |
| 7.50 | 0.47 | 0.44 |
| 7.60 | 0.27 | 0.34 |
| 7.70 | 0.07 | 0.14 |
| 7.80 | 0.02 | 0.09 |
| 7.90 | −0.03 | 0.13 |
| 8.00 | 0.02 | 0.17 |

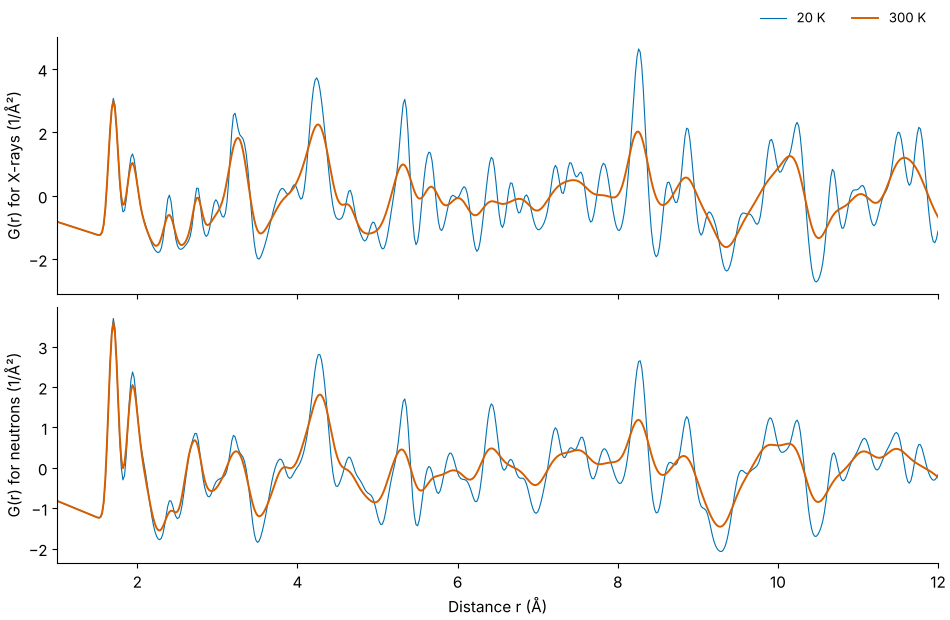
The reduced pair distribution function of S817 at 20 and 300 K, weighted for X-rays and for neutrons. The peaks' widths come from harmonic vibration alone, with no instrument's blur.

### Kinetic energies and isotopes

An atom's kinetic energy K is half of its share of every mode's energy, and its mean force constant is its mass times its mean square angular frequency. K exceeds the classical 3kT/2 by an amount that, when hot, goes as the force constant over the mass, so among one element's sites the stiffest draws the heavy isotopes most. Modes too soft to count elsewhere are given their classical energy here. For a nominal isotope one unit heavier than the element's mean mass m, whether or not it has one, ln β = (K/kT − 3/2)/(m + 1), to first order in the mass. For the first site below at 300 K that is (55.245/25.852 − 1.5)/(16.00 + 1) = 37.47×10⁻³. Between two phases at equilibrium the difference of their 1000 ln β is the vibrational part of the fractionation, per thousand. In the heaviest elements the nucleus's size matters more.

| Element | Atoms | Nearest neighbour (Å) | K at 20 K (meV) | K at 300 K | K at 600 K | Force constant (N/m) | 1000 ln β at 300 K | At 600 K |
| --- | --- | --- | --- | --- | --- | --- | --- | --- |
| O | 1 | 1.694 | 41.140 | 55.245 | 86.704 | 242 | 37.47 | 10.41 |
| O | 1 | 1.707 | 43.859 | 56.218 | 87.218 | 255 | 39.69 | 10.99 |
| O | 1 | 1.662 | 39.060 | 55.459 | 87.143 | 258 | 37.96 | 10.91 |
| O | 1 | 1.708 | 41.219 | 55.598 | 86.981 | 250 | 38.27 | 10.72 |
| O | 1 | 1.738 | 41.660 | 54.691 | 86.285 | 230 | 36.21 | 9.93 |
| O | 1 | 1.720 | 42.456 | 55.621 | 86.894 | 247 | 38.33 | 10.62 |
| O | 1 | 1.641 | 40.937 | 56.766 | 88.019 | 283 | 40.93 | 11.90 |
| O | 1 | 1.774 | 45.074 | 57.055 | 87.628 | 265 | 41.59 | 11.46 |
| Mg | 1 | 1.979 | 29.321 | 46.598 | 81.631 | 159 | 11.95 | 3.11 |
| Cu | 1 | 1.888 | 20.145 | 43.365 | 79.954 | 246 | 2.75 | 0.72 |
| Cu | 1 | 1.929 | 18.268 | 42.622 | 79.550 | 204 | 2.30 | 0.60 |
| Se | 1 | 1.641 | 23.769 | 46.616 | 81.922 | 572 | 3.79 | 1.06 |
| Se | 1 | 1.662 | 24.068 | 46.977 | 82.144 | 602 | 3.97 | 1.11 |
| Se | 1 | 1.720 | 19.658 | 43.936 | 80.356 | 362 | 2.50 | 0.68 |

## Limits

As a test, six supercells were drawn from the harmonic phonons' own distribution of displacements, with zero-point motion. This is the rms force that the harmonic constants miss in them, as a share of the whole, at the first of 100, 300 and 600 K where it passes 40%. The test's supercell is smaller than the phonons', and has harmonic constants of its own. A large share need not shift an element's mean frequency much.

| T (K) | All atoms of S817 | O | Mg | Cu | Se |
| --- | --- | --- | --- | --- | --- |
| 600 | 44% | 47% | 48% | 35% | 41% |

The motion is harmonic, so the peaks are symmetric. These values have no error bar of their own. With the force constants interpolated between the supercell's own wave vectors, S817 has imaginary modes down to 0.29i THz, which are left out of any sum that meets them. At q = (0, 1/2, 0) in the conventional cell's reciprocal axes, interpolation gives 0.29i THz, and a supercell that holds that wave vector gives 0.33i THz. So the structure may distort when cold, and values that hang on the lowest modes are unsure. The potential has no spins, so magnetic order, its heat capacity and its coupling to the lattice are left out. In S817 44% of the rms force at 600 K isn't harmonic, so its values at that temperature and above are rough. No separate long-range electric term is added to the phonons, so the splitting of longitudinal from transverse optical modes is missing at Γ and rough near it.
